# Phonon polaritons: Yb4Pb3Se3N12, polymorph F1

The nominal charges in Yb4Pb3Se3N12 are Yb +3, Pb +4, Se +4 and N -3.

The state of this polymorph that was run is F1-1.

The modes are from r²SCAN+rVV10 with a Hubbard U of 4.36 eV on Yb, and the response to a field from HSE06, in our DFT code. The log of the vibrations tells of the spins and the U. The modes at 10 cm⁻¹ (A), 14 cm⁻¹ (A), 27 cm⁻¹ (A), 27 cm⁻¹ (A), 28 cm⁻¹ (A), 43 cm⁻¹ (A), 44 cm⁻¹ (A), 44 cm⁻¹ (A) and 49 cm⁻¹ (A) can't be told from zero, as the noise in the force constants is worth up to 53 cm⁻¹ there. Such modes are left out below.

Light and a polar vibration of the same frequency mix into a phonon polariton. Its wave vector is k = 2πν√ε(ν), where ε(ν) is ε∞ plus each mode's S/(ν₀² − ν²). The strengths S follow from the Born charges and the modes, and are printed in the log of the infrared spectrum.

With ε∞ of 8.154, 7.913 and 2.865 along x, y and z, and without damping, these give the following. A dash marks a negative permittivity, at which no wave travels. Only the diagonal is used, which is approximate in a crystal of this low symmetry.

| cm⁻¹ | ε xx | ε yy | ε zz | k/2π along x, y, z's fields (cm⁻¹) |
| --- | --- | --- | --- | --- |
| 40.4 | 37.07 | 31.23 | 3.42 | 246 226 75 |
| 80.4 | 180.78 | 91.98 | 3.80 | 1081 771 157 |
| 120.4 | -18.51 | -22.89 | 2.79 | – – 201 |
| 160.4 | 0.85 | 0.91 | 2.85 | 148 153 271 |
| 200.4 | 19.96 | 15.22 | 3.04 | 895 782 349 |
| 240.4 | -39.56 | -22.38 | 3.11 | – – 424 |
| 280.4 | 0.29 | 4.00 | 3.18 | 152 560 500 |
| 320.4 | 6.19 | 8.83 | 3.25 | 797 952 577 |
| 360.4 | 13.79 | 17.03 | 3.35 | 1338 1487 660 |
| 400.4 | 70.46 | 38.79 | 3.72 | 3361 2494 772 |
| 440.4 | 0.08 | -1.77 | 3.58 | 124 – 833 |
| 480.4 | 3.43 | 2.67 | 4.36 | 890 785 1003 |
| 520.4 | 5.23 | 4.48 | 98.04 | 1190 1102 5153 |
| 560.4 | 5.72 | 5.57 | 0.64 | 1341 1323 449 |
| 600.4 | 5.97 | 5.64 | 2.06 | 1467 1426 863 |
| 640.4 | 6.34 | 6.05 | 2.36 | 1613 1575 984 |
| 680.4 | 6.61 | 6.34 | 2.50 | 1749 1713 1076 |
| 720.4 | 6.82 | 6.56 | 2.58 | 1881 1845 1158 |
| 760.4 | 6.98 | 6.73 | 2.64 | 2009 1973 1235 |
| 800.4 | 7.12 | 6.87 | 2.68 | 2135 2098 1309 |
| 840.4 | 7.23 | 6.99 | 2.70 | 2259 2222 1382 |
| 880.4 | 7.32 | 7.08 | 2.73 | 2382 2343 1454 |
| 920.4 | 7.40 | 7.16 | 2.74 | 2504 2463 1525 |
| 960.4 | 7.47 | 7.23 | 2.76 | 2625 2583 1595 |
| 1000.4 | 7.53 | 7.29 | 2.77 | 2745 2701 1665 |
| 1040.4 | 7.58 | 7.34 | 2.78 | 2864 2819 1734 |
| 1080.4 | 7.62 | 7.39 | 2.79 | 2983 2937 1804 |
| 1120.4 | 7.66 | 7.43 | 2.79 | 3102 3054 1873 |
| 1160.4 | 7.70 | 7.46 | 2.80 | 3220 3170 1942 |
| 1200.4 | 7.73 | 7.50 | 2.81 | 3338 3287 2011 |
| 1240.4 | 7.76 | 7.52 | 2.81 | 3455 3403 2079 |
| 1280.4 | 7.79 | 7.55 | 2.81 | 3573 3518 2148 |
| 1320.4 | 7.81 | 7.57 | 2.82 | 3690 3634 2216 |
| 1360.4 | 7.83 | 7.59 | 2.82 | 3806 3749 2285 |
| 1400.4 | 7.85 | 7.61 | 2.82 | 3923 3864 2353 |
| 1440.4 | 7.87 | 7.63 | 2.83 | 4040 3979 2422 |
| 1480.4 | 7.88 | 7.65 | 2.83 | 4156 4093 2490 |
| 1520.4 | 7.90 | 7.66 | 2.83 | 4272 4208 2558 |
| 1560.4 | 7.91 | 7.67 | 2.83 | 4389 4322 2626 |
| 1600.4 | 7.92 | 7.69 | 2.83 | 4505 4437 2695 |
| 1640.4 | 7.93 | 7.70 | 2.84 | 4621 4551 2763 |
| 1680.4 | 7.94 | 7.71 | 2.84 | 4736 4665 2831 |
| 1720.4 | 7.95 | 7.72 | 2.84 | 4852 4779 2899 |
| 1760.4 | 7.96 | 7.73 | 2.84 | 4968 4893 2967 |
| 1800.4 | 7.97 | 7.73 | 2.84 | 5083 5007 3035 |
| 1840.4 | 7.98 | 7.74 | 2.84 | 5199 5121 3103 |
| 1880.4 | 7.99 | 7.75 | 2.84 | 5314 5235 3171 |
| 1920.4 | 7.99 | 7.76 | 2.84 | 5430 5349 3239 |
| 1960.4 | 8.00 | 7.76 | 2.85 | 5545 5462 3307 |
| 2000.4 | 8.01 | 7.77 | 2.85 | 5661 5576 3375 |
| 2040.4 | 8.01 | 7.78 | 2.85 | 5776 5689 3443 |
| 2080.4 | 8.02 | 7.78 | 2.85 | 5891 5803 3511 |
| 2120.4 | 8.02 | 7.79 | 2.85 | 6006 5916 3579 |
| 2160.4 | 8.03 | 7.79 | 2.85 | 6121 6030 3647 |
| 2200.4 | 8.03 | 7.79 | 2.85 | 6237 6143 3715 |
| 2240.4 | 8.04 | 7.80 | 2.85 | 6352 6257 3783 |
| 2280.4 | 8.04 | 7.80 | 2.85 | 6467 6370 3851 |
| 2320.4 | 8.05 | 7.81 | 2.85 | 6582 6483 3919 |
| 2360.4 | 8.05 | 7.81 | 2.85 | 6697 6597 3987 |
| 2400.4 | 8.05 | 7.81 | 2.86 | 6812 6710 4063 |
| 2440.4 | 8.06 | 7.82 | 2.85 | 6927 6823 4121 |
| 2480.4 | 8.06 | 7.82 | 2.85 | 7042 6936 4189 |
| 2520.4 | 8.06 | 7.82 | 2.85 | 7156 7050 4257 |
| 2560.4 | 8.07 | 7.83 | 2.85 | 7271 7163 4325 |
| 2600.4 | 8.07 | 7.83 | 2.85 | 7386 7276 4393 |
| 2640.4 | 8.07 | 7.83 | 2.85 | 7501 7389 4461 |
| 2680.4 | 8.07 | 7.83 | 2.86 | 7616 7502 4529 |
| 2720.4 | 8.08 | 7.84 | 2.86 | 7731 7615 4597 |
| 2760.4 | 8.08 | 7.84 | 2.86 | 7845 7728 4665 |
| 2800.4 | 8.08 | 7.84 | 2.86 | 7960 7841 4733 |
| 2840.4 | 8.08 | 7.84 | 2.86 | 8075 7954 4800 |
| 2880.4 | 8.08 | 7.84 | 2.86 | 8190 8067 4868 |
| 2920.4 | 8.09 | 7.85 | 2.86 | 8304 8180 4936 |
| 2960.4 | 8.09 | 7.85 | 2.86 | 8419 8293 5004 |
| 3000.4 | 8.09 | 7.85 | 2.86 | 8534 8406 5072 |

Where some of the whole tensor's principal values are negative and others positive the crystal is hyperbolic, and guides light on cones. These are the ranges over which the number of negative values stays the same, leaving out those narrower than 3 cm⁻¹:

| From (cm⁻¹) | To (cm⁻¹) | Signs |
| --- | --- | --- |
| 13 | 16 | one principal value negative |
| 82 | 88 | one principal value negative |
| 91 | 94 | one principal value negative |
| 95 | 98 | two negative |
| 119 | 127 | two negative |
| 131 | 139 | one principal value negative |
| 140 | 145 | one principal value negative |
| 147 | 155 | one principal value negative |
| 156 | 160 | one principal value negative |
| 231 | 310 | one principal value negative |
| 374 | 382 | one principal value negative |
| 384 | 393 | one principal value negative |
| 411 | 415 | two negative |
| 415 | 418 | one principal value negative |
| 420 | 446 | one principal value negative |
| 448 | 464 | one principal value negative |
| 521 | 539 | one principal value negative |
| 555 | 558 | one principal value negative |

A flat face binds a surface polariton near where ε rises through −1, and a small sphere resonates where it rises through −2. Taking each axis as if it were isotropic, and leaving out crossings that lie within 1 cm⁻¹ of a mode with strength along that axis:

| Axis | ε = −1 (cm⁻¹) | ε = −2 (cm⁻¹) |
| --- | --- | --- |
| x | 13, 104, 160, 275, 375, 390, 410, 415, 436 | 13, 104, 130, 159, 272, 375, 389, 410, 415, 433 |
| y | 14, 136, 159, 260, 393, 417, 443, 450 | 14, 98, 135, 159, 258, 392, 417, 440 |
| z | 131, 535, 557 | 532 |

With a break of under 0.5 cm⁻¹ taken as none, the widest band in which ε is under −1 is 230.9–275.1 cm⁻¹ along x, 230.9–260.0 cm⁻¹ along y and 521.0–535.0 cm⁻¹ along z. Such a band can end within 1 cm⁻¹ of a mode, and so at a crossing that the table leaves out.

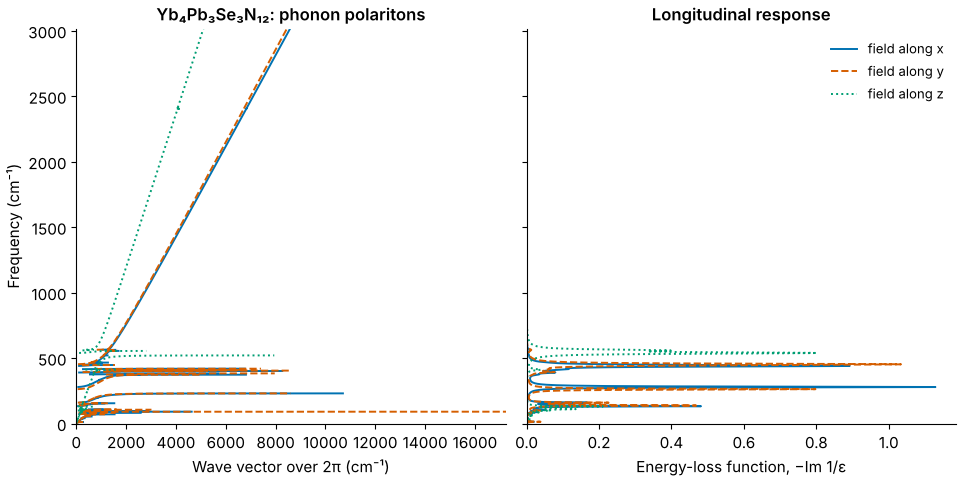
Left: the dispersion of light in polymorph F1 of Yb4Pb3Se3N12, without damping, for a field along each Cartesian axis. No wave travels where a curve is missing. Right: the energy-loss function with the assumed widths, which peaks at the longitudinal frequencies.

The widest ranges over which it is hyperbolic without a break, on a grid with steps of 0.50 cm⁻¹, are 231–310, 109–139 and 420–446 cm⁻¹.
